# The orderings of SrEuCdSe3O9 on framework F4

The nominal charges in SrEuCdSe3O9 are Sr +2, Eu +2, Cd +2, Se +4 and O -2. This lists ways in which its elements can be arranged on one framework, each relaxed, atoms and cell together. These energies come from a learned interatomic potential, not from DFT, and are for static structures at zero pressure.

Framework F4 was taken from state S2105. In its cell of 60 atoms, Sr, Cd and Eu share sites, which gives 34650 arrangements. With the shared sites taken as alike it has space group P1, and 2 symmetry operations map the cell on itself. 1101 distinct ones were relaxed. A lattice cluster expansion proposed most of them, by importance sampling, but every energy is the potential's own. In 9 the atoms left the framework as they relaxed.

The mean cell, in Å and degrees: a 8.703, b 8.626, c 13.278, α 94.1, β 99.5, γ 93.2
Its other atoms, in fractional coordinates:
Se 0.296 0.311 0.166
Se 0.325 0.806 0.174
Se 0.198 0.678 0.578
Se 0.202 0.194 0.539
Se 0.227 0.246 0.869
Se 0.228 0.783 0.875
Se 0.796 0.315 0.173
Se 0.825 0.806 0.178
Se 0.700 0.685 0.576
Se 0.701 0.200 0.537
Se 0.732 0.244 0.869
Se 0.729 0.787 0.873
O 0.120 0.267 0.962
O 0.216 0.931 0.955
O 0.270 0.499 0.145
O 0.944 0.288 0.110
O 0.311 0.001 0.177
O 0.973 0.783 0.113
O 0.395 0.327 0.287
O 0.411 0.799 0.298
O 0.008 0.697 0.577
O 0.184 0.586 0.458
O 0.009 0.192 0.535
O 0.197 0.123 0.419
O 0.229 0.532 0.653
O 0.241 0.043 0.601
O 0.187 0.858 0.770
O 0.070 0.674 0.877
O 0.083 0.239 0.765
O 0.310 0.426 0.868
O 0.632 0.263 0.965
O 0.711 0.930 0.953
O 0.764 0.499 0.151
O 0.441 0.281 0.100
O 0.814 0.000 0.180
O 0.473 0.787 0.109
O 0.893 0.335 0.294
O 0.910 0.802 0.302
O 0.510 0.711 0.573
O 0.688 0.589 0.459
O 0.511 0.211 0.533
O 0.694 0.124 0.419
O 0.725 0.541 0.655
O 0.733 0.050 0.601
O 0.703 0.869 0.771
O 0.571 0.681 0.868
O 0.585 0.234 0.769
O 0.808 0.428 0.868
The shared sites:
1 0.027 0.039 0.049
2 0.014 0.516 0.026
3 0.986 0.486 0.732
4 0.989 0.984 0.677
5 0.924 0.083 0.358
6 0.914 0.574 0.387
7 0.527 0.038 0.044
8 0.513 0.518 0.025
9 0.490 0.480 0.729
10 0.494 0.981 0.680
11 0.425 0.079 0.357
12 0.414 0.567 0.386

Each line gives the elements on the shared sites in that order, the space group before relaxing if it isn't P1, the number of arrangements that symmetry makes the same as this one, the relaxed volume in Å³/atom, and the energy in meV per atom above the lowest state of SrEuCdSe3O9 that the search found. These are the 100 lowest of the 1101, in no order.

Eu Sr Sr Cd Eu Cd Eu Sr Sr Cd Cd Eu, ×2, 16.32, +52.0
Eu Sr Eu Sr Cd Cd Eu Sr Sr Eu Cd Cd, ×2, 16.03, +48.3
Eu Sr Eu Cd Cd Sr Eu Sr Eu Cd Sr Cd, ×2, 16.33, +51.8
Eu Eu Sr Cd Cd Eu Eu Sr Sr Cd Cd Sr, ×2, 16.44, +48.1
Sr Eu Sr Cd Cd Eu Eu Sr Sr Cd Cd Eu, ×2, 16.45, +48.1
Eu Sr Cd Sr Cd Cd Eu Eu Sr Sr Cd Eu, ×2, 16.16, +52.8
Sr Eu Eu Sr Cd Eu Sr Eu Cd Sr Cd Cd, ×2, 16.16, +52.2
Sr Sr Sr Eu Cd Cd Eu Eu Eu Sr Cd Cd, ×2, 16.02, +48.0
Eu Eu Sr Cd Eu Cd Sr Sr Sr Cd Cd Eu, ×2, 16.32, +52.3
Eu Sr Sr Eu Cd Cd Sr Eu Sr Eu Cd Cd, ×2, 16.02, +48.2
Eu Sr Eu Cd Cd Sr Sr Eu Sr Cd Cd Eu, ×2, 16.45, +48.2
Eu Sr Eu Eu Cd Cd Sr Eu Sr Sr Cd Cd, ×2, 16.02, +48.0
Sr Eu Sr Cd Eu Cd Eu Eu Sr Cd Cd Sr, ×2, 16.31, +51.8
Sr Sr Eu Eu Cd Cd Sr Sr Eu Eu Cd Cd, ×1, 16.02, +47.4
Eu Eu Sr Sr Cd Cd Eu Eu Sr Sr Cd Cd, ×1, 16.00, +47.3
Sr Sr Sr Cd Cd Eu Eu Eu Sr Cd Cd Eu, ×2, 16.44, +47.9
Eu Sr Eu Eu Cd Cd Eu Sr Sr Sr Cd Cd, ×2, 16.03, +48.1
Eu Sr Sr Eu Cd Cd Eu Sr Sr Eu Cd Cd, ×1, 16.03, +48.1
Eu Eu Eu Cd Cd Cd Sr Sr Sr Sr Eu Cd, ×2, 16.28, +52.9
Eu Sr Eu Cd Cd Sr Eu Sr Sr Cd Cd Eu, ×2, 16.45, +47.8
Sr Eu Eu Sr Cd Cd Sr Eu Eu Sr Cd Cd, ×1, 16.01, +47.0
Eu Eu Sr Cd Sr Cd Sr Eu Sr Cd Cd Eu, ×2, 16.32, +52.0
Eu Sr Eu Sr Cd Cd Sr Eu Sr Eu Cd Cd, ×2, 16.02, +48.2
Eu Sr Sr Cd Eu Cd Sr Eu Sr Cd Cd Eu, ×2, 16.33, +52.5
Sr Sr Eu Sr Cd Cd Eu Eu Eu Sr Cd Cd, ×2, 16.01, +47.6
Eu Eu Sr Eu Cd Cd Sr Sr Sr Eu Cd Cd, ×2, 16.02, +48.0
Eu Sr Eu Cd Cd Cd Eu Sr Sr Sr Eu Cd, ×2, 16.26, +51.6
Eu Eu Sr Sr Cd Sr Eu Eu Cd Sr Cd Cd, ×2, 16.14, +52.3
Eu Sr Sr Cd Cd Cd Eu Sr Sr Eu Eu Cd, ×2, 16.30, +51.8
Eu Eu Eu Eu Cd Cd Sr Sr Sr Sr Cd Cd, ×2, 16.02, +47.7
Sr Sr Eu Sr Cd Cd Eu Sr Eu Eu Cd Cd, ×2, 16.03, +47.9
Eu Eu Eu Cd Cd Eu Sr Sr Sr Cd Cd Sr, ×2, 16.45, +47.8
Eu Eu Sr Eu Cd Cd Sr Eu Sr Sr Cd Cd, ×2, 16.01, +47.6
Eu Sr Eu Cd Cd Eu Sr Sr Sr Cd Eu Cd, ×2, 16.35, +52.1
Sr Sr Sr Cd Cd Eu Eu Sr Eu Cd Eu Cd, ×2, 16.34, +52.5
Eu Eu Cd Eu Cd Cd Sr Sr Sr Sr Cd Eu, ×2, 16.18, +52.8
Sr Sr Cd Eu Cd Cd Sr Sr Eu Eu Cd Eu, ×2, 16.21, +52.7
Eu Eu Sr Cd Cd Cd Eu Sr Sr Eu Sr Cd, ×2, 16.27, +52.7
Eu Sr Sr Eu Cd Cd Eu Eu Sr Sr Cd Cd, ×2, 16.02, +48.0
Sr Eu Eu Sr Cd Cd Sr Sr Eu Eu Cd Cd, ×2, 16.02, +47.6
Sr Sr Eu Cd Cd Sr Sr Eu Eu Cd Cd Eu, ×2, 16.46, +47.5
Eu Sr Eu Eu Cd Cd Sr Sr Sr Eu Cd Cd, ×2, 16.03, +48.1
Sr Eu Sr Sr Cd Cd Eu Eu Eu Sr Cd Cd, ×2, 16.01, +47.5
Sr Eu Eu Cd Eu Cd Sr Eu Sr Cd Cd Sr, ×2, 16.32, +52.2
Sr Sr Sr Cd Cd Eu Eu Eu Eu Cd Cd Sr, ×2, 16.45, +47.9
Eu Eu Sr Cd Cd Sr Eu Sr Sr Cd Cd Eu, ×2, 16.44, +48.1
Eu Eu Sr Sr Cd Sr Sr Eu Cd Eu Cd Cd, ×2, 16.16, +52.7
Sr Eu Eu Sr Cd Eu Sr Sr Cd Eu Cd Cd, ×2, 16.17, +52.7
Sr Sr Eu Sr Cd Cd Sr Eu Eu Eu Cd Cd, ×2, 16.02, +47.6
Eu Sr Sr Sr Cd Cd Eu Eu Sr Eu Cd Cd, ×2, 16.02, +48.0
Sr Sr Eu Cd Eu Cd Eu Eu Sr Cd Cd Sr, ×2, 16.32, +52.1
Eu Sr Eu Sr Cd Cd Eu Eu Sr Sr Cd Cd, ×2, 16.01, +47.9
Eu Eu Sr Cd Eu Cd Sr Eu Sr Cd Cd Sr, ×2, 16.30, +52.0
Sr Eu Eu Sr Cd Cd Sr Eu Sr Eu Cd Cd, ×2, 16.02, +47.7
Sr Sr Eu Sr Cd Sr Eu Eu Cd Eu Cd Cd, ×2, 16.16, +52.8
Sr Eu Sr Cd Cd Eu Sr Eu Sr Cd Eu Cd, ×2, 16.34, +52.2
Sr Sr Eu Sr Cd Cd Eu Eu Sr Eu Cd Cd, ×2, 16.02, +48.0
Sr Sr Sr Cd Eu Cd Eu Eu Sr Cd Cd Eu, ×2, 16.33, +52.2
Sr Eu Eu Cd Cd Sr Eu Sr Sr Cd Cd Eu, ×2, 16.45, +48.2
Eu Sr Eu Sr Cd Cd Sr Eu Eu Sr Cd Cd, ×2, 16.01, +47.8
Sr Eu Eu Eu Cd Cd Eu Sr Sr Sr Cd Cd, ×2, 16.02, +48.0
Sr Eu Sr Cd Cd Eu Eu Eu Sr Cd Cd Sr, ×2, 16.44, +48.2
Sr Eu Eu Eu Cd Cd Sr Eu Sr Sr Cd Cd, ×2, 16.02, +47.4
Sr Sr Eu Cd Cd Cd Eu Eu Sr Sr Eu Cd, ×2, 16.29, +51.9
Sr Eu Eu Cd Cd Sr Sr Eu Sr Cd Cd Eu, ×2, 16.45, +48.1
Sr Eu Sr Eu Cd Cd Sr Eu Sr Eu Cd Cd, ×1, 16.02, +47.7
Eu Sr Eu Sr Cd Cd Eu Sr Eu Sr Cd Cd, ×1, 16.02, +48.1
Eu Sr Eu Cd Cd Eu Sr Sr Eu Cd Cd Sr, ×2, 16.46, +47.4
Eu Sr Sr Eu Cd Cd Sr Eu Eu Sr Cd Cd, ×2, 16.02, +48.2
Sr Eu Eu Cd Sr Cd Eu Sr Eu Cd Cd Sr, ×2, 16.33, +51.9
Eu Sr Eu Cd Cd Sr Eu Eu Sr Cd Cd Sr, ×2, 16.45, +48.0
Sr Eu Cd Sr Cd Cd Eu Eu Sr Sr Cd Eu, ×2, 16.16, +52.5
Eu Eu Sr Sr Cd Cd Sr Sr Eu Eu Cd Cd, ×2, 16.02, +47.9
Sr Sr Eu Cd Cd Eu Eu Eu Sr Cd Cd Sr, ×2, 16.45, +47.9
Sr Sr Eu Eu Cd Cd Eu Sr Sr Eu Cd Cd, ×2, 16.03, +48.0
Sr Sr Cd Eu Cd Cd Sr Eu Eu Eu Cd Sr, ×2, 16.16, +52.8
Eu Eu Eu Cd Sr Cd Sr Eu Sr Cd Cd Sr, ×2, 16.31, +51.9
Sr Eu Sr Cd Sr Cd Eu Eu Eu Cd Cd Sr, ×2, 16.33, +51.6
Sr Eu Eu Sr Cd Cd Eu Eu Sr Sr Cd Cd, ×2, 16.01, +47.5
Sr Sr Sr Cd Sr Cd Eu Eu Eu Cd Eu Cd, ×2, 16.21, +51.1
Sr Sr Sr Cd Cd Eu Sr Eu Eu Cd Cd Eu, ×2, 16.46, +47.6
Sr Eu Eu Eu Cd Cd Sr Sr Sr Eu Cd Cd, ×2, 16.02, +47.8
Eu Sr Sr Sr Cd Cd Eu Eu Eu Sr Cd Cd, ×2, 16.01, +47.9
Sr Sr Eu Cd Cd Cd Eu Sr Sr Eu Eu Cd, ×2, 16.30, +52.6
Sr Sr Eu Cd Cd Sr Eu Sr Eu Cd Eu Cd, ×2, 16.34, +52.0
Sr Eu Sr Eu Cd Cd Eu Eu Sr Sr Cd Cd, ×2, 16.02, +47.7
Eu Sr Eu Sr Cd Cd Sr Sr Eu Eu Cd Cd, ×2, 16.03, +48.0
Sr Eu Sr Cd Cd Sr Eu Eu Sr Cd Cd Eu, ×2, 16.45, +48.2
Eu Sr Sr Cd Sr Cd Eu Sr Eu Cd Cd Eu, ×2, 16.34, +52.0
Sr Sr Eu Cd Eu Cd Eu Sr Sr Cd Cd Eu, ×2, 16.33, +52.4
Sr Eu Sr Cd Cd Eu Sr Sr Eu Cd Cd Eu, ×2, 16.45, +47.7
Eu Cd Sr Cd Sr Sr Eu Eu Sr Cd Eu Cd, ×2, 16.21, +52.8
Eu Eu Cd Eu Cd Cd Eu Sr Sr Sr Cd Sr, ×2, 16.16, +52.8
Sr Sr Eu Cd Cd Sr Sr Eu Eu Cd Eu Cd, ×2, 16.34, +52.0
Sr Eu Sr Cd Eu Cd Eu Sr Eu Cd Cd Sr, ×2, 16.32, +52.1
Sr Sr Eu Eu Cd Cd Sr Eu Sr Eu Cd Cd, ×2, 16.02, +47.8
Eu Sr Sr Sr Eu Cd Eu Eu Sr Cd Cd Cd, ×2, 16.31, +52.0
Sr Sr Sr Cd Cd Eu Eu Sr Eu Cd Cd Eu, ×2, 16.46, +47.7
Sr Eu Eu Cd Eu Cd Sr Sr Sr Cd Cd Eu, ×2, 16.34, +52.6
Sr Sr Eu Cd Cd Sr Eu Eu Eu Cd Cd Sr, ×2, 16.45, +47.6

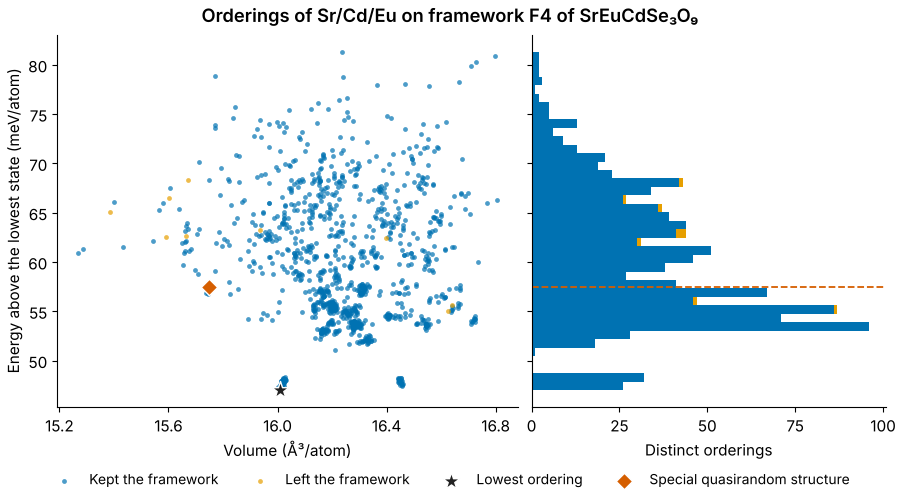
A sample of 1,101 orderings of Sr/Cd/Eu in the 60-atom cell of framework F4, weighted towards low energies, lies from +47.0 to +81.3 meV/atom once relaxed. The special quasirandom structure lies at +57.5. In 9 the atoms left the framework.
